# Inelastic neutron scattering: Ba3Sr2PbSe6O18, polymorph F1

The nominal charges in Ba3Sr2PbSe6O18 are Ba +2, Sr +2, Pb +2, Se +4 and O -2.

The phonons here are calculated in the learned interatomic potential that was used for the structure search.

A neutron that creates a phonon loses that phonon's energy, so the scattering at each momentum transfer Q maps the spectrum. For one mode of angular frequency ω and eigenvector e, the strength is |Σ b·exp(−Q·U·Q/2)·(Q·e)/√m|²·(n + 1)·ħ/(2ω). Σ runs over the primitive cell's N atoms, b is the natural element's coherent scattering length in pymatgen's table, U the atom's mean square displacement, m its mass and n the mode's occupation. The dynamical matrix is taken at Q with the atoms' positions in its phases, so e already holds the phase factor through which the atoms interfere. S(Q, E) is the sum of the strengths in an energy bin, averaged over the directions of Q, and divided by N and by the bin's width. Modes under 0.1 THz are left out.

Polymorph F1 is an ensemble of orderings. This covers ordering F1-1 (P1, 60 atoms), ordering F1-24 (P1, 60 atoms), ordering F1-209 (P1, 60 atoms) and ordering S18 (P-1, 60 atoms), which stand for 42%, 29%, 22% and 7% of its weight at 300 K, each for itself and for any uncalculated orderings that are assigned to it.

## Ordering F1-1

The phonons are the learned potential's, from a supercell of 2700 atoms. In each of 40 shells of Q, 0.25 1/Å thick, 100 vectors were drawn at random. The table gives S(Q, E) in thousandths of fm² per meV and atom, averaged over ranges of Q in 1/Å. Empty rows are skipped. Below the optical modes the scattering comes from few of the vectors, and is the least sure. Warming fills the low modes, but its thermal factor also weakens every one-phonon line, so the warm spectrum can lie under the cold one at high energies.

| Energy (meV) | 20 K, Q 0 to 2 | 20 K, Q 2 to 4 | 20 K, Q 4 to 6 | 20 K, Q 6 to 8 | 20 K, Q 8 to 10 | 300 K, Q 2 to 10 |
| --- | --- | --- | --- | --- | --- | --- |
| 0.0 to 2.6 | 0.4 | 3.4 | 13.2 | 32.5 | 41.4 | 131.0 |
| 2.6 to 5.2 | 2.9 | 34.8 | 88.5 | 162.2 | 184.0 | 391.5 |
| 5.2 to 7.8 | 4.2 | 35.0 | 95.7 | 170.5 | 233.9 | 325.4 |
| 7.8 to 10.4 | 4.3 | 37.9 | 106.8 | 168.3 | 268.4 | 283.6 |
| 10.4 to 13.0 | 4.7 | 38.4 | 121.5 | 189.8 | 285.0 | 261.3 |
| 13.0 to 15.6 | 5.4 | 33.4 | 110.6 | 162.0 | 252.4 | 199.6 |
| 15.6 to 18.2 | 6.0 | 33.1 | 93.6 | 156.4 | 240.9 | 164.1 |
| 18.2 to 20.9 | 3.7 | 30.1 | 81.8 | 132.5 | 204.0 | 123.7 |
| 20.9 to 23.5 | 3.2 | 33.1 | 81.0 | 138.1 | 203.7 | 113.0 |
| 23.5 to 26.1 | 3.8 | 29.5 | 72.6 | 138.5 | 189.2 | 100.3 |
| 26.1 to 28.7 | 3.8 | 24.0 | 66.0 | 121.3 | 152.6 | 81.3 |
| 28.7 to 31.3 | 0.7 | 4.8 | 11.7 | 23.4 | 32.5 | 15.4 |
| 44.3 to 46.9 | 1.5 | 9.8 | 24.5 | 44.4 | 62.3 | 20.8 |
| 46.9 to 49.5 | 3.2 | 18.6 | 47.6 | 85.7 | 127.6 | 48.9 |
| 49.5 to 52.1 | 1.6 | 9.0 | 22.2 | 37.4 | 60.0 | 22.0 |
| 52.1 to 54.7 | 0.1 | 0.2 | 0.6 | 1.5 | 1.6 | 0.7 |
| 54.7 to 57.4 | 1.2 | 7.6 | 21.8 | 35.9 | 56.1 | 19.8 |
| 57.4 to 60.0 | 0.9 | 6.0 | 14.6 | 25.5 | 37.3 | 14.0 |
| 60.0 to 62.6 | 0.2 | 0.9 | 2.4 | 3.7 | 5.4 | 2.1 |
| 88.6 to 91.2 | 0.1 | 2.2 | 4.1 | 7.7 | 11.3 | 4.3 |
| 91.2 to 93.9 | 0.8 | 8.1 | 16.6 | 32.0 | 46.1 | 16.7 |
| 93.9 to 96.5 | 0.7 | 6.7 | 14.8 | 28.6 | 39.3 | 14.3 |
| 96.5 to 99.1 | 0.7 | 4.3 | 8.7 | 17.5 | 23.5 | 8.5 |
| 99.1 to 101.7 | 1.1 | 4.3 | 10.6 | 20.7 | 29.5 | 10.5 |
| 101.7 to 104.3 | 1.3 | 5.7 | 13.3 | 25.3 | 39.0 | 12.4 |
| 104.3 to 106.9 | 0.0 | 0.0 | 0.1 | 0.3 | 0.5 | 0.1 |

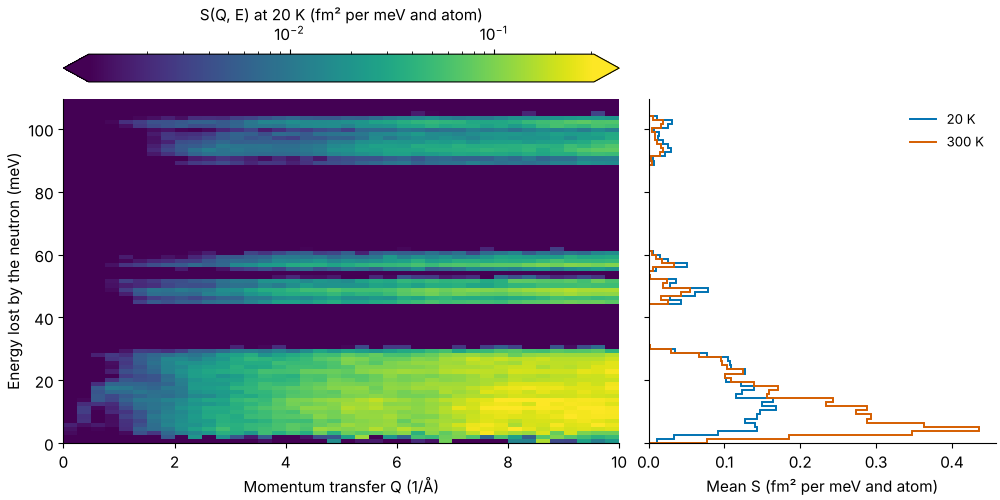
The coherent one-phonon scattering by a powder of ordering F1-1 at 20 K (left, on a logarithmic scale), and its mean over Q from 2 to 10 1/Å at two temperatures (right). The speckle comes from sampling 100 vectors in each shell of Q.

These are the peaks of the mean spectrum at 20 K. A peak is a bin, 1.30 meV wide, that stands over three combined standard errors above the dip between it and any higher one. The search starts after the first bin that lies wholly above 0.1 THz, and at most the ten highest are listed.

| Energy (meV) | THz | S (fm² per meV and atom) | Standard error of S over ten batches of directions |
| --- | --- | --- | --- |
| 4.6 | 1.10 | 0.1429 | ±0.0040 |
| 11.1 | 2.68 | 0.1684 | ±0.0037 |
| 13.7 | 3.31 | 0.1643 | ±0.0026 |
| 17.6 | 4.26 | 0.1388 | ±0.0029 |
| 22.8 | 5.52 | 0.1274 | ±0.0017 |
| 45.0 | 10.87 | 0.0425 | ±0.0007 |
| 48.9 | 11.82 | 0.0782 | ±0.0013 |
| 51.5 | 12.45 | 0.0358 | ±0.0012 |
| 56.7 | 13.71 | 0.0512 | ±0.0012 |
| 102.3 | 24.74 | 0.0308 | ±0.0005 |

## Ordering F1-24

The phonons are the learned potential's, from a supercell of 2700 atoms. In each of 40 shells of Q, 0.25 1/Å thick, 100 vectors were drawn at random. The table gives S(Q, E) in thousandths of fm² per meV and atom, averaged over ranges of Q in 1/Å. Empty rows are skipped. Below the optical modes the scattering comes from few of the vectors, and is the least sure. Warming fills the low modes, but its thermal factor also weakens every one-phonon line, so the warm spectrum can lie under the cold one at high energies.

| Energy (meV) | 20 K, Q 0 to 2 | 20 K, Q 2 to 4 | 20 K, Q 4 to 6 | 20 K, Q 6 to 8 | 20 K, Q 8 to 10 | 300 K, Q 2 to 10 |
| --- | --- | --- | --- | --- | --- | --- |
| 0.0 to 2.6 | 0.4 | 3.3 | 14.4 | 29.2 | 44.4 | 133.9 |
| 2.6 to 5.2 | 2.7 | 27.5 | 74.8 | 127.7 | 156.6 | 340.7 |
| 5.2 to 7.8 | 4.4 | 38.2 | 102.6 | 183.8 | 247.8 | 353.8 |
| 7.8 to 10.4 | 4.4 | 39.6 | 112.7 | 183.2 | 285.7 | 305.9 |
| 10.4 to 13.0 | 4.9 | 38.8 | 122.7 | 188.9 | 289.1 | 263.1 |
| 13.0 to 15.6 | 5.3 | 33.6 | 110.0 | 162.9 | 252.8 | 200.5 |
| 15.6 to 18.2 | 5.7 | 31.3 | 89.5 | 151.1 | 229.5 | 158.3 |
| 18.2 to 20.8 | 4.3 | 35.1 | 92.2 | 151.5 | 230.7 | 141.3 |
| 20.8 to 23.4 | 2.7 | 27.7 | 69.1 | 117.8 | 173.5 | 96.4 |
| 23.4 to 26.0 | 3.9 | 29.6 | 74.4 | 138.1 | 191.3 | 101.4 |
| 26.0 to 28.6 | 3.5 | 23.3 | 61.5 | 114.7 | 147.4 | 78.0 |
| 28.6 to 31.3 | 1.1 | 6.9 | 17.9 | 34.0 | 45.3 | 22.5 |
| 44.3 to 46.9 | 1.5 | 9.9 | 24.6 | 44.7 | 63.4 | 22.9 |
| 46.9 to 49.5 | 3.0 | 17.2 | 44.2 | 80.5 | 117.6 | 44.4 |
| 49.5 to 52.1 | 1.6 | 9.2 | 23.3 | 39.3 | 62.2 | 23.4 |
| 52.1 to 54.7 | 0.2 | 1.5 | 3.3 | 5.8 | 9.2 | 3.5 |
| 54.7 to 57.3 | 1.0 | 6.6 | 18.9 | 32.0 | 48.1 | 17.6 |
| 57.3 to 59.9 | 1.1 | 6.9 | 16.8 | 28.9 | 44.5 | 16.3 |
| 59.9 to 62.5 | 0.2 | 1.0 | 3.1 | 4.2 | 6.7 | 2.5 |
| 85.9 to 88.6 | 0.1 | 1.1 | 2.1 | 3.9 | 5.4 | 2.1 |
| 88.6 to 91.2 | 0.1 | 1.2 | 2.1 | 4.2 | 6.0 | 2.2 |
| 91.2 to 93.8 | 0.7 | 7.3 | 15.3 | 28.7 | 41.6 | 15.2 |
| 93.8 to 96.4 | 0.7 | 6.8 | 14.5 | 28.9 | 40.1 | 14.6 |
| 96.4 to 99.0 | 0.7 | 4.5 | 9.0 | 18.3 | 24.7 | 9.1 |
| 99.0 to 101.6 | 1.0 | 4.1 | 10.4 | 20.1 | 28.0 | 10.1 |
| 101.6 to 104.2 | 1.5 | 6.3 | 14.8 | 28.1 | 43.6 | 14.5 |
| 104.2 to 106.8 | 0.0 | 0.1 | 0.1 | 0.3 | 0.4 | 0.1 |

These are the peaks of the mean spectrum at 20 K. A peak is a bin, 1.30 meV wide, that stands over three combined standard errors above the dip between it and any higher one. The search starts after the first bin that lies wholly above 0.1 THz, and at most the ten highest are listed.

| Energy (meV) | THz | S (fm² per meV and atom) | Standard error of S over ten batches of directions |
| --- | --- | --- | --- |
| 9.8 | 2.36 | 0.1748 | ±0.0037 |
| 18.9 | 4.57 | 0.1366 | ±0.0024 |
| 22.8 | 5.51 | 0.1098 | ±0.0013 |
| 25.4 | 6.14 | 0.1152 | ±0.0026 |
| 47.5 | 11.49 | 0.0707 | ±0.0011 |
| 56.6 | 13.70 | 0.0439 | ±0.0009 |
| 87.9 | 21.25 | 0.0063 | ±0.0001 |
| 94.4 | 22.83 | 0.0255 | ±0.0004 |
| 102.2 | 24.72 | 0.0346 | ±0.0006 |

## Ordering F1-209

The phonons are the learned potential's, from a supercell of 2700 atoms. In each of 40 shells of Q, 0.25 1/Å thick, 100 vectors were drawn at random. The table gives S(Q, E) in thousandths of fm² per meV and atom, averaged over ranges of Q in 1/Å. Empty rows are skipped. Below the optical modes the scattering comes from few of the vectors, and is the least sure. Warming fills the low modes, but its thermal factor also weakens every one-phonon line, so the warm spectrum can lie under the cold one at high energies.

| Energy (meV) | 20 K, Q 0 to 2 | 20 K, Q 2 to 4 | 20 K, Q 4 to 6 | 20 K, Q 6 to 8 | 20 K, Q 8 to 10 | 300 K, Q 2 to 10 |
| --- | --- | --- | --- | --- | --- | --- |
| 0.0 to 2.6 | 0.4 | 3.4 | 15.8 | 29.7 | 50.8 | 151.1 |
| 2.6 to 5.2 | 2.3 | 23.6 | 64.7 | 111.2 | 138.0 | 305.5 |
| 5.2 to 7.8 | 4.3 | 37.8 | 104.1 | 179.1 | 244.7 | 356.3 |
| 7.8 to 10.4 | 4.5 | 40.5 | 114.7 | 189.7 | 284.7 | 312.0 |
| 10.4 to 13.0 | 5.2 | 40.5 | 126.3 | 198.7 | 300.4 | 276.2 |
| 13.0 to 15.6 | 5.4 | 33.5 | 110.0 | 163.3 | 254.8 | 202.2 |
| 15.6 to 18.2 | 5.9 | 32.8 | 93.1 | 157.1 | 241.0 | 166.1 |
| 18.2 to 20.8 | 3.9 | 32.0 | 85.5 | 137.1 | 213.0 | 130.9 |
| 20.8 to 23.4 | 2.8 | 28.2 | 69.6 | 122.9 | 175.1 | 99.6 |
| 23.4 to 26.0 | 3.8 | 30.4 | 76.3 | 138.2 | 192.3 | 103.6 |
| 26.0 to 28.6 | 3.4 | 22.1 | 57.5 | 107.9 | 142.4 | 74.8 |
| 28.6 to 31.2 | 1.3 | 8.4 | 22.2 | 42.9 | 56.1 | 28.4 |
| 44.2 to 46.8 | 1.6 | 9.9 | 24.8 | 45.6 | 63.7 | 23.4 |
| 46.8 to 49.4 | 3.0 | 17.3 | 44.6 | 80.3 | 119.7 | 45.3 |
| 49.4 to 52.0 | 1.5 | 9.0 | 22.6 | 37.9 | 59.6 | 22.6 |
| 52.0 to 54.6 | 0.3 | 1.7 | 3.7 | 7.4 | 10.8 | 4.2 |
| 54.6 to 57.2 | 0.9 | 6.3 | 17.9 | 30.1 | 46.3 | 17.0 |
| 57.2 to 59.8 | 1.0 | 7.0 | 17.0 | 28.9 | 44.9 | 16.5 |
| 59.8 to 62.4 | 0.3 | 1.3 | 4.0 | 6.1 | 8.3 | 3.4 |
| 62.4 to 65.0 | 0.0 | 0.0 | 0.0 | 0.0 | 0.0 | 0.0 |
| 85.8 to 88.4 | 0.0 | 0.0 | 0.0 | 0.0 | 0.0 | 0.0 |
| 88.4 to 91.0 | 0.2 | 2.2 | 4.2 | 8.0 | 10.7 | 4.1 |
| 91.0 to 93.6 | 0.7 | 7.1 | 14.6 | 27.5 | 39.9 | 14.5 |
| 93.6 to 96.2 | 0.7 | 6.8 | 14.5 | 28.8 | 40.7 | 14.8 |
| 96.2 to 98.8 | 0.7 | 4.8 | 9.6 | 19.1 | 26.4 | 9.7 |
| 98.8 to 101.4 | 0.9 | 3.7 | 9.4 | 18.4 | 24.4 | 9.1 |
| 101.4 to 104.0 | 1.6 | 6.8 | 16.1 | 31.0 | 48.0 | 16.1 |
| 104.0 to 106.6 | 0.0 | 0.0 | 0.1 | 0.2 | 0.3 | 0.1 |

These are the peaks of the mean spectrum at 20 K. A peak is a bin, 1.30 meV wide, that stands over three combined standard errors above the dip between it and any higher one. The search starts after the first bin that lies wholly above 0.1 THz, and at most the ten highest are listed.

| Energy (meV) | THz | S (fm² per meV and atom) | Standard error of S over ten batches of directions |
| --- | --- | --- | --- |
| 11.0 | 2.67 | 0.1695 | ±0.0035 |
| 17.5 | 4.24 | 0.1359 | ±0.0026 |
| 25.3 | 6.13 | 0.1156 | ±0.0025 |
| 48.7 | 11.79 | 0.0741 | ±0.0010 |
| 56.5 | 13.67 | 0.0444 | ±0.0010 |
| 89.0 | 21.53 | 0.0115 | ±0.0003 |
| 94.2 | 22.79 | 0.0260 | ±0.0002 |
| 102.0 | 24.67 | 0.0391 | ±0.0008 |

## Ordering S18

The phonons are the learned potential's, from a supercell of 2520 atoms. In each of 40 shells of Q, 0.25 1/Å thick, 100 vectors were drawn at random. The table gives S(Q, E) in thousandths of fm² per meV and atom, averaged over ranges of Q in 1/Å. Empty rows are skipped. Below the optical modes the scattering comes from few of the vectors, and is the least sure. Warming fills the low modes, but its thermal factor also weakens every one-phonon line, so the warm spectrum can lie under the cold one at high energies.

| Energy (meV) | 20 K, Q 0 to 2 | 20 K, Q 2 to 4 | 20 K, Q 4 to 6 | 20 K, Q 6 to 8 | 20 K, Q 8 to 10 | 300 K, Q 2 to 10 |
| --- | --- | --- | --- | --- | --- | --- |
| 0.0 to 2.6 | 2.2 | 30.0 | 63.0 | 99.0 | 84.7 | 319.1 |
| 2.6 to 5.2 | 3.7 | 29.3 | 89.5 | 127.6 | 189.1 | 323.4 |
| 5.2 to 7.8 | 4.1 | 32.6 | 89.3 | 149.2 | 231.0 | 275.4 |
| 7.8 to 10.4 | 4.1 | 34.9 | 109.1 | 174.1 | 255.3 | 262.2 |
| 10.4 to 13.0 | 5.1 | 37.1 | 121.3 | 195.4 | 279.5 | 243.2 |
| 13.0 to 15.6 | 5.0 | 30.9 | 97.8 | 157.1 | 233.2 | 171.9 |
| 15.6 to 18.2 | 6.1 | 32.5 | 95.8 | 154.3 | 237.3 | 153.8 |
| 18.2 to 20.7 | 4.0 | 29.3 | 85.4 | 139.9 | 206.4 | 119.7 |
| 20.7 to 23.3 | 3.1 | 33.5 | 82.5 | 142.9 | 199.8 | 105.3 |
| 23.3 to 25.9 | 3.0 | 27.3 | 69.0 | 113.4 | 162.6 | 82.6 |
| 25.9 to 28.5 | 4.0 | 29.2 | 70.6 | 117.4 | 171.1 | 79.4 |
| 28.5 to 31.1 | 1.2 | 7.5 | 18.7 | 30.5 | 45.8 | 20.6 |
| 44.1 to 46.7 | 1.2 | 7.6 | 20.2 | 34.9 | 48.6 | 16.2 |
| 46.7 to 49.3 | 2.9 | 17.8 | 44.7 | 80.7 | 112.5 | 38.9 |
| 49.3 to 51.9 | 1.9 | 10.2 | 26.8 | 50.0 | 70.6 | 24.8 |
| 51.9 to 54.5 | 0.3 | 1.6 | 3.8 | 8.2 | 9.7 | 3.7 |
| 54.5 to 57.0 | 1.0 | 6.6 | 15.3 | 28.2 | 43.4 | 14.1 |
| 57.0 to 59.6 | 1.2 | 7.5 | 16.8 | 28.0 | 45.5 | 15.1 |
| 59.6 to 62.2 | 0.4 | 1.3 | 3.6 | 6.3 | 10.9 | 3.4 |
| 88.2 to 90.8 | 0.1 | 2.0 | 3.8 | 7.2 | 10.6 | 3.8 |
| 90.8 to 93.4 | 0.6 | 6.5 | 13.8 | 25.6 | 36.0 | 12.3 |
| 93.4 to 95.9 | 0.8 | 7.0 | 14.4 | 27.9 | 39.4 | 13.0 |
| 95.9 to 98.5 | 0.7 | 4.6 | 11.0 | 21.9 | 28.1 | 9.4 |
| 98.5 to 101.1 | 0.6 | 3.0 | 6.9 | 14.7 | 19.0 | 6.5 |
| 101.1 to 103.7 | 1.9 | 7.7 | 16.9 | 34.3 | 50.1 | 15.3 |
| 103.7 to 106.3 | 0.0 | 0.1 | 0.1 | 0.5 | 0.5 | 0.1 |

These are the peaks of the mean spectrum at 20 K. A peak is a bin, 1.30 meV wide, that stands over three combined standard errors above the dip between it and any higher one. The search starts after the first bin that lies wholly above 0.1 THz, and at most the ten highest are listed.

| Energy (meV) | THz | S (fm² per meV and atom) | Standard error of S over ten batches of directions |
| --- | --- | --- | --- |
| 4.5 | 1.10 | 0.1450 | ±0.0042 |
| 9.7 | 2.35 | 0.1618 | ±0.0034 |
| 17.5 | 4.23 | 0.1349 | ±0.0022 |
| 22.7 | 5.49 | 0.1299 | ±0.0027 |
| 26.6 | 6.43 | 0.1179 | ±0.0027 |
| 48.6 | 11.76 | 0.0682 | ±0.0013 |
| 56.4 | 13.64 | 0.0456 | ±0.0012 |
| 92.7 | 22.42 | 0.0267 | ±0.0007 |
| 101.8 | 24.61 | 0.0331 | ±0.0005 |

## Limits

As a test, six supercells were drawn from the harmonic phonons' own distribution of displacements, with zero-point motion. This is the rms force that the harmonic constants miss in them, as a share of the whole, at the first of 100, 300 and 600 K where it passes 40%. The test's supercell is smaller than the phonons', and has harmonic constants of its own. A large share need not shift an element's mean frequency much.

| T (K) | All atoms of ordering F1-1 | O | Se | Sr | Ba | Pb |
| --- | --- | --- | --- | --- | --- | --- |
| 300 | 33% | 35% | 27% | 62% | 31% | 38% |
| 600 | 44% | 47% | 34% | 71% | 54% | 59% |

| T (K) | All atoms of ordering F1-24 | O | Se | Sr | Ba | Pb |
| --- | --- | --- | --- | --- | --- | --- |
| 300 | 28% | 30% | 24% | 48% | 31% | 52% |

| T (K) | All atoms of ordering F1-209 | O | Se | Pb | Ba | Sr |
| --- | --- | --- | --- | --- | --- | --- |
| 300 | 25% | 27% | 23% | 43% | 29% | 31% |

| T (K) | All atoms of ordering S18 | O | Se | Sr | Ba | Pb |
| --- | --- | --- | --- | --- | --- | --- |
| 300 | 28% | 29% | 24% | 41% | 28% | 61% |

The bars cover the sampling alone. Incoherent scattering, absorption, scattering by several phonons and the modes' widths are left out, as is which Q and E an instrument can reach. With the force constants interpolated between the supercell's own wave vectors, ordering S18 has imaginary modes down to 0.88i THz, which are left out of any sum that meets them. At Γ, where nothing is interpolated, the lowest is 0.73i THz. So the structure may distort when cold, and values that hang on the lowest modes are unsure. In ordering F1-1 44% of the rms force at 600 K isn't harmonic, so its values at that temperature and above are rough. For Sr in ordering F1-1 62% of the rms force isn't harmonic at 300 K, so that element's motion is rough from there. For Pb in ordering F1-24 52% of the rms force isn't harmonic at 300 K, so that element's motion is rough from there. For Pb in ordering F1-209 43% of the rms force isn't harmonic at 300 K, so that element's motion is rough from there. For Pb in ordering S18 61% of the rms force isn't harmonic at 300 K, so that element's motion is rough from there. No separate long-range electric term is added to the phonons, so the splitting of longitudinal from transverse optical modes is missing at Γ and rough near it.
